# Inelastic neutron scattering: ThMn3Re2, polymorph F1

ThMn3Re2 is treated as an alloy, with no charges.

The potential here is PET-OMat (pet-omat-s v1.0.0), an open one that learned PBE and covers these elements. It has no spin–orbit coupling, and no bar covers that. Th is given a mass of 232.04, and the heat and damage of radioactive decay are left out.

A neutron that creates a phonon loses that phonon's energy, so the scattering at each momentum transfer Q maps the spectrum. For one mode of angular frequency ω and eigenvector e, the strength is |Σ b·exp(−Q·U·Q/2)·(Q·e)/√m|²·(n + 1)·ħ/(2ω). Σ runs over the primitive cell's N atoms, b is the natural element's coherent scattering length in pymatgen's table, U the atom's mean square displacement, m its mass and n the mode's occupation. The dynamical matrix is taken at Q with the atoms' positions in its phases, so e already holds the phase factor through which the atoms interfere. S(Q, E) is the sum of the strengths in an energy bin, averaged over the directions of Q, and divided by N and by the bin's width. Modes under 0.1 THz are left out.

Polymorph F1's values are those of ordering F1-1 (C2/m, 36 atoms) alone. It stands for 100% of the weight at 300 K, which is its own and that of any other orderings that weren't calculated and are assigned to it. It is periodic, so disorder among the sites isn't included.

## Polymorph F1

The phonons are PET-OMat's, from a supercell of 360 atoms. In each of 40 shells of Q, 0.25 1/Å thick, 100 vectors were drawn at random. The table gives S(Q, E) in thousandths of fm² per meV and atom, averaged over ranges of Q in 1/Å. Empty rows are skipped. Below the optical modes the scattering comes from few of the vectors, and is the least sure. Warming fills the low modes, but its thermal factor also weakens every one-phonon line, so the warm spectrum can lie under the cold one at high energies.

| Energy (meV) | 20 K, Q 0 to 2 | 20 K, Q 2 to 4 | 20 K, Q 4 to 6 | 20 K, Q 6 to 8 | 20 K, Q 8 to 10 | 300 K, Q 2 to 10 |
| --- | --- | --- | --- | --- | --- | --- |
| 0.0 to 1.2 | 0.0 | 0.6 | 1.6 | 6.3 | 24.4 | 65.8 |
| 1.2 to 2.3 | 1.4 | 5.7 | 20.2 | 41.9 | 61.1 | 236.1 |
| 2.3 to 3.5 | 0.8 | 11.9 | 22.3 | 47.6 | 73.0 | 213.7 |
| 3.5 to 4.6 | 1.3 | 17.4 | 47.8 | 78.1 | 117.7 | 282.0 |
| 4.6 to 5.8 | 2.7 | 32.0 | 74.1 | 146.7 | 223.4 | 422.6 |
| 5.8 to 6.9 | 3.6 | 33.3 | 88.9 | 166.7 | 255.7 | 418.6 |
| 6.9 to 8.1 | 4.2 | 32.7 | 81.6 | 156.4 | 246.9 | 354.4 |
| 8.1 to 9.2 | 5.3 | 37.1 | 96.4 | 190.1 | 317.1 | 393.2 |
| 9.2 to 10.4 | 4.7 | 29.8 | 82.4 | 153.9 | 252.7 | 292.2 |
| 10.4 to 11.5 | 6.2 | 37.9 | 106.1 | 199.4 | 316.5 | 345.5 |
| 11.5 to 12.7 | 5.5 | 33.9 | 89.5 | 180.5 | 290.0 | 297.6 |
| 12.7 to 13.8 | 4.4 | 27.7 | 73.5 | 147.1 | 232.5 | 235.5 |
| 13.8 to 15.0 | 4.4 | 24.9 | 61.3 | 120.9 | 199.3 | 191.2 |
| 15.0 to 16.1 | 5.0 | 23.4 | 61.2 | 121.1 | 190.4 | 175.9 |
| 16.1 to 17.3 | 3.5 | 17.5 | 48.1 | 86.5 | 143.5 | 122.2 |
| 17.3 to 18.4 | 2.3 | 16.4 | 41.2 | 70.6 | 118.4 | 99.3 |
| 18.4 to 19.6 | 1.9 | 15.2 | 39.9 | 67.6 | 119.5 | 94.4 |
| 19.6 to 20.7 | 0.6 | 8.8 | 23.7 | 39.3 | 64.6 | 51.2 |
| 20.7 to 21.9 | 0.4 | 6.7 | 17.3 | 30.9 | 50.2 | 37.5 |
| 21.9 to 23.0 | 0.4 | 7.8 | 18.5 | 33.7 | 56.4 | 40.0 |
| 23.0 to 24.2 | 0.2 | 3.5 | 8.3 | 15.3 | 24.4 | 17.3 |
| 24.2 to 25.3 | 0.1 | 2.3 | 5.5 | 10.5 | 16.4 | 11.5 |
| 25.3 to 26.5 | 0.1 | 2.1 | 4.8 | 11.0 | 15.1 | 10.7 |
| 26.5 to 27.6 | 0.5 | 5.9 | 14.6 | 28.3 | 44.8 | 29.2 |
| 27.6 to 28.8 | 0.4 | 4.2 | 10.2 | 19.5 | 28.0 | 19.2 |
| 28.8 to 29.9 | 0.5 | 4.1 | 12.3 | 23.4 | 34.7 | 22.7 |
| 29.9 to 31.1 | 0.3 | 2.6 | 6.8 | 12.9 | 21.3 | 12.9 |
| 31.1 to 32.2 | 0.5 | 3.5 | 9.1 | 17.1 | 26.4 | 16.5 |
| 32.2 to 33.4 | 0.3 | 2.3 | 6.2 | 12.1 | 16.0 | 10.5 |
| 33.4 to 34.5 | 0.5 | 3.4 | 9.6 | 18.4 | 26.4 | 16.5 |
| 34.5 to 35.7 | 0.5 | 4.2 | 13.5 | 23.6 | 34.5 | 21.4 |
| 35.7 to 36.8 | 0.3 | 1.8 | 5.9 | 10.8 | 15.2 | 9.4 |
| 36.8 to 38.0 | 0.2 | 0.8 | 2.3 | 5.2 | 7.4 | 4.3 |
| 38.0 to 39.1 | 0.1 | 0.5 | 1.3 | 3.0 | 3.0 | 2.1 |
| 39.1 to 40.3 | 0.1 | 0.4 | 1.5 | 2.9 | 4.1 | 2.4 |
| 40.3 to 41.4 | 0.4 | 1.0 | 3.7 | 7.1 | 9.6 | 5.7 |
| 41.4 to 42.6 | 0.2 | 0.4 | 1.6 | 2.7 | 3.9 | 2.3 |
| 42.6 to 43.7 | 0.4 | 0.6 | 2.9 | 5.0 | 7.1 | 4.0 |
| 43.7 to 44.9 | 0.2 | 0.4 | 1.8 | 3.6 | 4.1 | 2.5 |

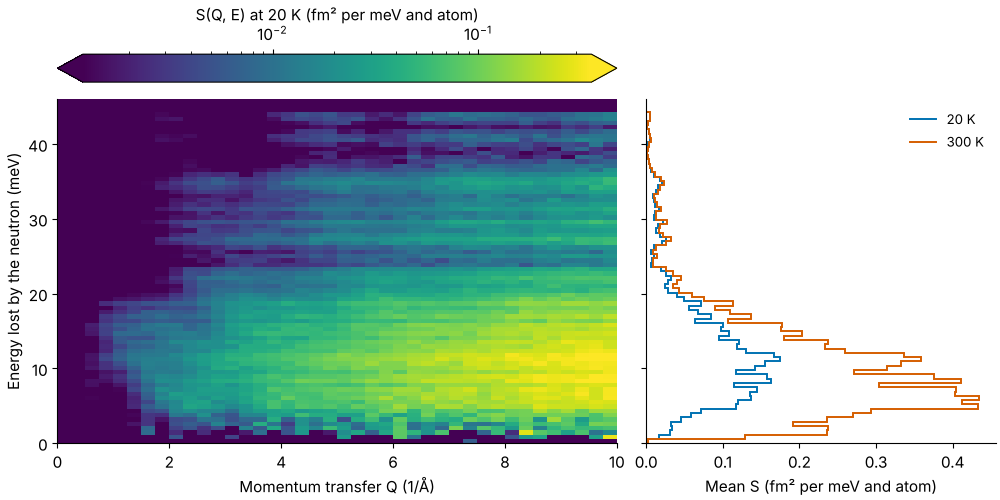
The coherent one-phonon scattering by a powder of F1 at 20 K (left, on a logarithmic scale), and its mean over Q from 2 to 10 1/Å at two temperatures (right). The speckle comes from sampling 100 vectors in each shell of Q.

These are the peaks of the mean spectrum at 20 K. A peak is a bin, 0.58 meV wide, that stands over three combined standard errors above the dip between it and any higher one. The search starts after the first bin that lies wholly above 0.1 THz, and at most the ten highest are listed.

| Energy (meV) | THz | S (fm² per meV and atom) | Standard error of S over ten batches of directions |
| --- | --- | --- | --- |
| 7.2 | 1.74 | 0.1440 | ±0.0043 |
| 8.3 | 2.02 | 0.1633 | ±0.0017 |
| 11.2 | 2.71 | 0.1746 | ±0.0029 |
| 14.7 | 3.55 | 0.1085 | ±0.0017 |
| 17.0 | 4.10 | 0.0844 | ±0.0021 |
| 18.7 | 4.52 | 0.0720 | ±0.0010 |
| 22.1 | 5.35 | 0.0327 | ±0.0006 |
| 27.3 | 6.60 | 0.0261 | ±0.0007 |
| 29.6 | 7.16 | 0.0222 | ±0.0005 |
| 34.8 | 8.41 | 0.0202 | ±0.0005 |

## Limits

The bars cover the sampling alone. Incoherent scattering, absorption, scattering by several phonons and the modes' widths are left out, as is which Q and E an instrument can reach. As relaxed in the potential, F1 has only the symmetry P1 within the tolerance used, so tensors' entries that DFT's C2/m forbids, and small differences between its equal sites, shouldn't be trusted. This potential isn't exactly invariant under rotation, so that need not be a real distortion. The potential has no spins, and magnetic scattering is left out.
